# Band edges against the vacuum: YMnCNO3, polymorph S17

The nominal charges in YMnCNO3 are Y +3, Mn +2, C +4, N -3 and O -2.

## Set-up

The slabs are cut from polymorph S17, as DFT relaxed it. Some spins start up and the others down, as in the crystal's lowest order. No other order or filling of the orbitals was tried in the slabs. U is 1.8 eV on Mn, as calculated for this crystal. The crystal's cell and atoms were relaxed without U, and are kept. The slabs are those of the surface energies, with the same indices.

A crystal's levels have no zero of their own, so a slab ties them to the vacuum. A thin slab's own levels are moved by its faces and by confinement, so the crystal's edges are carried into it instead, by the potential at the cores of the atoms in its middle. The ionisation energy runs from the valence top to the vacuum, and the electron affinity from the conduction bottom. Both depend on the face, through its dipole.

## The crystal

In r²SCAN+rVV10+U on a 5×3×2 mesh, VASP printed the potential at each atom's core, and the levels at the k-points of the two edges:

```
 average (electrostatic) potential at core
       1-118.8553       2-121.0965       3-119.3032       4-120.8527       5-121.5018
       6-121.5079       7-121.8735       8-121.8883       9-120.4177      10-120.9238
      11-120.5046      12-118.8205      13-118.6532      14-118.6292      15-120.2761
      16-120.3174      17-120.6267      18-118.3911      19-118.9954      20-118.5288
      21 -93.4357      22 -93.2796      23 -93.6718      24 -93.4462      25 -39.1465
      26 -39.0604      27 -38.9370      28 -39.2090

 spin component 2
 k-point    15 :      -0.4000    0.3333    0.5000
  band No.  band energies     occupation 
    104       3.6055      1.00000
    105       4.5552      1.00000
    106       4.7143      1.00000
    107       8.1520      0.00000
    108       8.3206      0.00000
    109       8.3668      0.00000

 spin component 1
 k-point     1 :       0.0000    0.0000    0.0000
  band No.  band energies     occupation 
    104       3.8662      1.00000
    105       3.9149      1.00000
    106       4.2960      1.00000
    107       7.4874      0.00000
    108       8.0375      0.00000
    109       8.1452      0.00000
```

The highest filled level is 4.714 eV and the lowest empty one 7.487, on the crystal's own zero. The gap on this mesh is 2.773 eV.

## The (0 1 −1) face

The slab has 56 atoms in 2 repeats of the crystal, and as cut is 10.2 Å thick. No thicker one was run in DFT.

This is VASP's electrostatic energy of an electron, averaged over planes, on the slab's own zero. Each pair is a height above the slab's middle in Å and the energy in eV.

```
−12.27 2.984; −11.77 2.984; −11.27 2.984; −10.77 2.984; −10.27 2.983; −9.77 2.983; −9.27 2.983; −8.77 2.983; −8.27 2.982; −7.77 2.979; −7.27 2.970; −6.77 2.934; −6.27 2.785; −5.77 2.106; −5.27 −0.701; −4.77 −4.969; −4.27 −9.774; −3.77 −9.449; −3.27 −5.677; −2.77 −1.594; −2.27 −3.460; −1.77 −8.237; −1.27 −9.838; −0.77 −7.239; −0.27 −3.239; 0.23 −1.467; 0.73 −4.574; 1.23 −7.128; 1.73 −8.225; 2.23 −4.856; 2.73 −0.237; 3.23 −1.395; 3.73 −5.218; 4.23 −8.419; 4.73 −6.732; 5.23 −3.218; 5.73 3.487; 6.23 4.863; 6.73 5.121; 7.23 5.170; 7.73 5.179; 8.23 5.181; 8.73 5.181; 9.23 5.181; 9.73 5.182; 10.23 5.182; 10.73 5.182; 11.23 5.182; 11.73 5.183; 12.23 5.183
```

The vacuum level, read 1.5 Å from the cell's edge, is 2.984 eV below the slab and 5.182 above it. It changes by 0.000 eV over the next 0.7 Å inward.

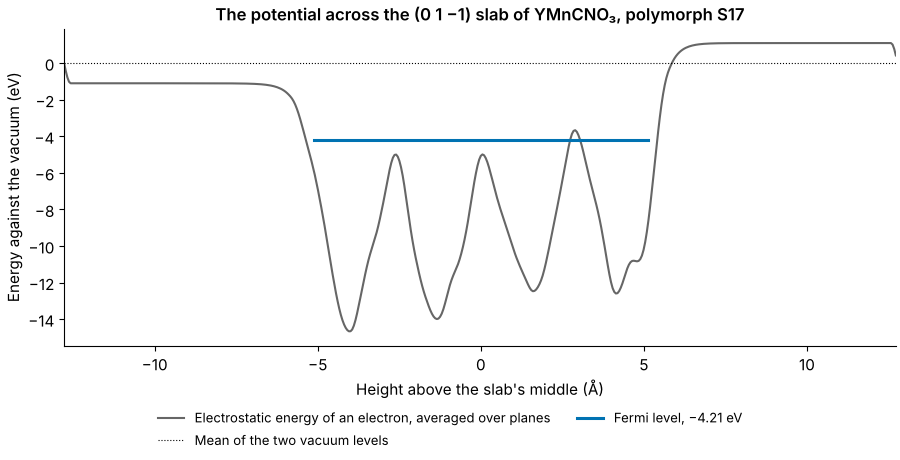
The potential across the (0 1 −1) slab in r²SCAN+rVV10+U, with its Fermi level. The step at the cell's edge is the dipole correction.

At each point of the relaxation the driver returned the mean vacuum level and the held cores' mean potential, in eV.

| Point | Vacuum | Cores | Difference |
| --- | --- | --- | --- |
| 1 | 4.109 | −108.361 | 112.470 |
| 2 | 4.079 | −108.340 | 112.419 |
| 3 | 4.083 | −108.346 | 112.429 |

```
 E-fermi :  -0.1224     XC(G=0):  -5.2648     alpha+bet : -4.9870
```

The slab's Fermi level is −0.122 eV, so its work function is 3.11 and 5.30 eV below and above. The crystal has a gap and this slab has none, so the face's own states hold the Fermi level, and it gives no band edges.

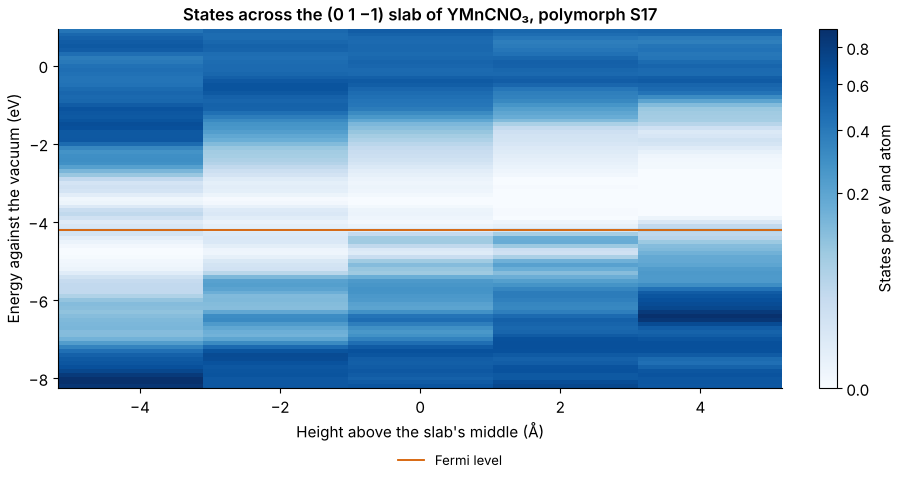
The density of states in slices across the (0 1 −1) slab in r²SCAN+rVV10+U, counting only what lies within the atoms' spheres, with each atom shared between its two nearest slices. It comes from a 5×1×1 mesh with each level broadened by a Gaussian of 0.1 eV, so edges are blurred and a wide band can show false dips. The colour scale is stretched at its low end, so that faint states show.

## The (010) face

The slab has 56 atoms in 2 repeats of the crystal, and as cut is 12.6 Å thick. No thicker one was run in DFT.

This is VASP's electrostatic energy of an electron, averaged over planes, on the slab's own zero. Each pair is a height above the slab's middle in Å and the energy in eV.

```
−13.46 2.717; −12.96 2.717; −12.46 2.717; −11.96 2.717; −11.46 2.718; −10.96 2.718; −10.46 2.718; −9.96 2.718; −9.46 2.717; −8.96 2.715; −8.46 2.708; −7.96 2.680; −7.46 2.552; −6.96 1.942; −6.46 −0.924; −5.96 −4.435; −5.46 −7.081; −4.96 −9.157; −4.46 −5.949; −3.96 −3.708; −3.46 −6.133; −2.96 −8.999; −2.46 −7.593; −1.96 −4.484; −1.46 −2.947; −0.96 −5.317; −0.46 −7.379; 0.04 −4.789; 0.54 −5.833; 1.04 −4.249; 1.54 −5.282; 2.04 −3.678; 2.54 −1.017; 3.04 −2.755; 3.54 −5.860; 4.04 −6.144; 4.54 −2.836; 5.04 −2.168; 5.54 −3.839; 6.04 −3.840; 6.54 1.480; 7.04 5.128; 7.54 5.915; 8.04 6.073; 8.54 6.105; 9.04 6.112; 9.54 6.114; 10.04 6.114; 10.54 6.115; 11.04 6.115; 11.54 6.115; 12.04 6.115; 12.54 6.115; 13.04 6.115; 13.54 6.115
```

The vacuum level, read 1.5 Å from the cell's edge, is 2.717 eV below the slab and 6.115 above it. It changes by 0.001 eV over the next 0.7 Å inward.

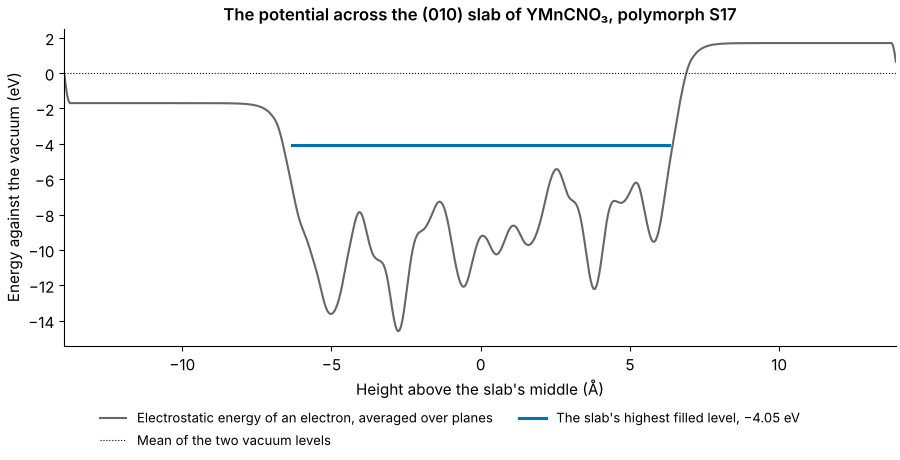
The potential across the (010) slab in r²SCAN+rVV10+U, with the slab's own highest filled level. The step at the cell's edge is the dipole correction.

VASP printed the potential at each atom's core, and the levels at the k-points of the slab's highest filled one and its lowest empty one:

```
 average (electrostatic) potential at core
       1-125.1184       2-126.7381       3-127.3410       4-124.4277       5-123.9155
       6-124.5050       7-125.4077       8-121.6448       9-127.7459      10-127.8395
      11-127.1017      12-126.9891      13-126.6180      14-126.5783      15-124.1383
      16-124.1253      17-125.1666      18-125.4704      19-126.2320      20-126.5422
      21-126.9406      22-124.8395      23-126.9332      24-124.5900      25-125.9883
      26-126.6330      27-124.4492      28-124.0122      29-122.9506      30-122.6755
      31-124.0865      32-124.2470      33-125.1749      34-122.8620      35-124.6968
      36-122.6727      37-123.8881      38-124.8345      39-121.7573      40-121.7483
      41-100.3975      42-100.6340      43 -99.9051      44 -99.8825      45 -98.2023
      46 -98.2865      47 -97.7310      48 -97.7113      49 -44.9935      50 -45.4707
      51 -44.9475      52 -44.3902      53 -42.8754      54 -42.9127      55 -42.6125
      56 -42.5856

 spin component 2
 k-point     6 :       0.4000    0.5000    0.0000
  band No.  band energies     occupation 
    210       0.2344      1.00000
    211       0.3064      0.99999
    212       0.3647      0.94328
    213       1.3908      0.00000
    214       1.6369      0.00000
    215       1.7348      0.00000

 spin component 2
 k-point     1 :       0.0000    0.0000    0.0000
  band No.  band energies     occupation 
    210       0.0063      1.00000
    211       0.1569      1.00000
    212       0.3134      0.99997
    213       0.4129      0.24666
    214       1.0321      0.00000
    215       1.5311      0.00000
```

The potential at each atom's core, in eV, is compared with that at the same site of the crystal. The atoms marked as inner give the shift between the two zeros, and the others show how far the face's influence reaches.

| Atom | Height (Å) | In the slab | In the crystal | Shift | Inner |
| --- | --- | --- | --- | --- | --- |
| N 10 | −6.28 | −127.840 | −121.508 | −6.332 |  |
| C 1 | −5.84 | −125.118 | −118.855 | −6.263 |  |
| Mn 42 | −5.80 | −100.634 | −93.436 | −7.198 |  |
| N 9 | −5.37 | −127.746 | −121.502 | −6.244 |  |
| Mn 41 | −5.17 | −100.397 | −93.672 | −6.726 |  |
| O 17 | −5.05 | −125.167 | −118.629 | −6.537 |  |
| O 18 | −4.96 | −125.470 | −118.529 | −6.942 |  |
| Mn 43 | −4.77 | −99.905 | −93.446 | −6.459 |  |
| O 19 | −4.52 | −126.232 | −120.317 | −5.915 |  |
| Mn 44 | −4.41 | −99.882 | −93.280 | −6.603 |  |
| O 20 | −3.66 | −126.542 | −120.627 | −5.915 |  |
| C 2 | −3.59 | −126.738 | −120.853 | −5.885 |  |
| O 21 | −3.47 | −126.941 | −120.924 | −6.017 |  |
| O 24 | −2.93 | −124.590 | −118.653 | −5.937 |  |
| O 22 | −2.88 | −124.840 | −118.995 | −5.844 |  |
| O 23 | −2.72 | −126.933 | −120.418 | −6.516 |  |
| Y 49 | −2.71 | −44.993 | −39.060 | −5.933 |  |
| C 3 | −2.70 | −127.341 | −121.097 | −6.244 |  |
| O 25 | −2.60 | −125.988 | −120.276 | −5.712 |  |
| Y 50 | −2.39 | −45.471 | −39.209 | −6.262 | yes |
| O 26 | −1.89 | −126.633 | −120.505 | −6.128 | yes |
| Y 51 | −1.06 | −44.947 | −39.147 | −5.801 | yes |
| Y 52 | −0.95 | −44.390 | −38.937 | −5.453 | yes |
| O 27 | −0.86 | −124.449 | −118.820 | −5.629 | yes |
| O 28 | −0.64 | −124.012 | −118.391 | −5.621 | yes |
| N 11 | −0.59 | −127.102 | −121.888 | −5.213 | yes |
| C 4 | −0.38 | −124.428 | −119.303 | −5.124 | yes |
| N 12 | −0.20 | −126.989 | −121.874 | −5.116 | yes |
| N 13 | 0.20 | −126.618 | −121.502 | −5.116 | yes |
| C 5 | 0.42 | −123.915 | −118.855 | −5.060 | yes |
| N 14 | 0.61 | −126.578 | −121.508 | −5.070 | yes |
| Mn 45 | 0.87 | −98.202 | −93.672 | −4.530 | yes |
| Mn 46 | 0.91 | −98.287 | −93.436 | −4.851 | yes |
| O 29 | 1.44 | −122.951 | −118.629 | −4.321 | yes |
| O 30 | 1.74 | −122.675 | −118.529 | −4.147 | yes |
| Mn 47 | 1.79 | −97.731 | −93.446 | −4.285 | yes |
| Mn 48 | 1.91 | −97.711 | −93.280 | −4.432 | yes |
| O 31 | 2.21 | −124.087 | −120.317 | −3.769 | yes |
| O 32 | 2.78 | −124.247 | −120.627 | −3.620 |  |
| C 6 | 3.01 | −124.505 | −120.853 | −3.652 |  |
| O 33 | 3.09 | −125.175 | −120.924 | −4.251 |  |
| O 35 | 3.64 | −124.697 | −120.418 | −4.279 |  |
| O 34 | 3.68 | −122.862 | −118.995 | −3.867 |  |
| O 36 | 3.81 | −122.673 | −118.653 | −4.020 |  |
| C 7 | 3.83 | −125.408 | −121.097 | −4.311 |  |
| Y 53 | 3.93 | −42.875 | −39.060 | −3.815 |  |
| O 37 | 3.98 | −123.888 | −120.276 | −3.612 |  |
| Y 54 | 4.40 | −42.913 | −39.209 | −3.704 |  |
| O 38 | 4.77 | −124.835 | −120.505 | −4.330 |  |
| Y 55 | 5.25 | −42.612 | −39.147 | −3.466 |  |
| Y 56 | 5.63 | −42.586 | −38.937 | −3.649 |  |
| N 15 | 5.73 | −124.138 | −121.888 | −2.250 |  |
| O 39 | 5.75 | −121.757 | −118.820 | −2.937 |  |
| O 40 | 5.85 | −121.748 | −118.391 | −3.357 |  |
| C 8 | 6.11 | −121.645 | −119.303 | −2.342 |  |
| N 16 | 6.43 | −124.125 | −121.874 | −2.252 |  |

The 19 inner atoms' mean shift is −5.049 eV, with a scatter of 0.159 about a slope that, if it went on, would drop 3.15 eV from the middle to a side.

No band edges are taken from this face, since its two sides differ, and its middle holds a field of about 0.5 V/Å, in a slab 13 Å thick. Its own highest filled level lies 2.35 and 5.75 eV under the vacuum below and above.

## The (012) face

The slab has 56 atoms in 2 repeats of the crystal, and as cut is 10.7 Å thick. No thicker one was run in DFT.

This is VASP's electrostatic energy of an electron, averaged over planes, on the slab's own zero. Each pair is a height above the slab's middle in Å and the energy in eV.

```
−12.52 3.156; −12.02 3.156; −11.52 3.156; −11.02 3.157; −10.52 3.157; −10.02 3.158; −9.52 3.158; −9.02 3.159; −8.52 3.161; −8.02 3.162; −7.52 3.162; −7.02 3.151; −6.52 3.083; −6.02 2.679; −5.52 0.364; −5.02 −4.252; −4.52 −10.860; −4.02 −8.399; −3.52 −7.241; −3.02 −6.584; −2.52 −5.637; −2.02 −7.519; −1.52 −8.446; −1.02 −7.752; −0.52 −3.225; −0.02 −1.774; 0.48 −4.210; 0.98 −8.342; 1.48 −6.581; 1.98 −6.032; 2.48 −4.388; 2.98 −3.064; 3.48 −6.450; 3.98 −7.459; 4.48 −6.056; 4.98 −0.253; 5.48 4.126; 5.98 4.942; 6.48 5.103; 6.98 5.138; 7.48 5.146; 7.98 5.149; 8.48 5.150; 8.98 5.151; 9.48 5.152; 9.98 5.153; 10.48 5.153; 10.98 5.153; 11.48 5.154; 11.98 5.154; 12.48 5.154
```

The vacuum level, read 1.5 Å from the cell's edge, is 3.156 eV below the slab and 5.154 above it. It changes by 0.001 eV over the next 0.7 Å inward.

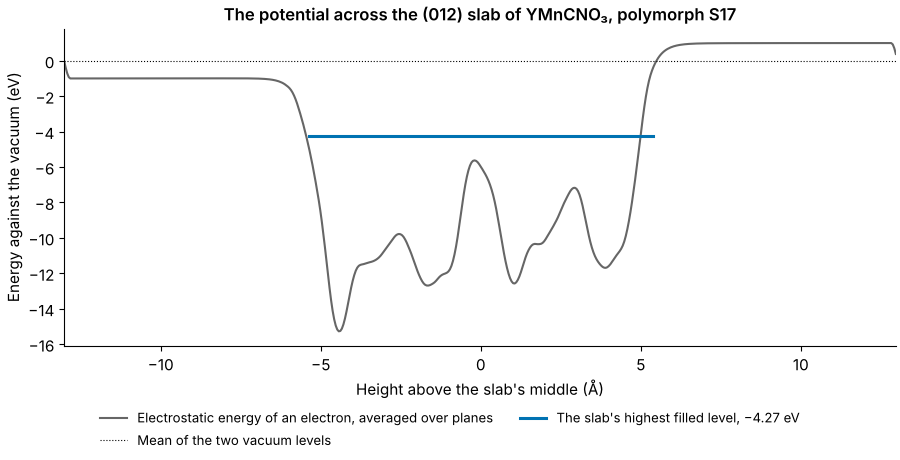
The potential across the (012) slab in r²SCAN+rVV10+U, with the slab's own highest filled level. The step at the cell's edge is the dipole correction.

VASP printed the potential at each atom's core, and the levels at the k-points of the slab's highest filled one and its lowest empty one:

```
 average (electrostatic) potential at core
       1-127.1409       2-127.7716       3-125.7831       4-125.0256       5-126.4327
       6-125.7109       7-123.3980       8-122.9464       9-128.5133      10-127.9094
      11-128.2997      12-127.6063      13-126.2813      14-125.8452      15-125.8367
      16-125.4126      17-126.4047      18-125.5536      19-124.7327      20-126.9908
      21-126.7379      22-126.6949      23-127.7764      24-126.2131      25-125.3061
      26-127.1820      27-125.7137      28-124.9860      29-126.2128      30-124.5772
      31-123.9289      32-125.2490      33-125.7087      34-126.0521      35-125.3802
      36-123.5176      37-123.4825      38-125.1027      39-123.0310      40-122.9048
      41-100.2300      42-101.3129      43-100.1134      44-100.6414      45 -99.1477
      46 -98.8760      47 -98.3291      48 -98.5479      49 -46.1619      50 -45.9793
      51 -45.8289      52 -45.6130      53 -44.2718      54 -44.3217      55 -44.1494
      56 -44.1327

 spin component 2
 k-point     3 :       0.4000    0.0000    0.0000
  band No.  band energies     occupation 
    210      -1.0679      1.00000
    211      -0.4472      1.00000
    212      -0.1102      0.89499
    213       0.6379      0.00000
    214       1.0282      0.00000
    215       1.2080      0.00000

 spin component 1
 k-point     1 :       0.0000    0.0000    0.0000
  band No.  band energies     occupation 
    210      -1.4211      1.00000
    211      -1.1468      1.00000
    212      -1.0963      1.00000
    213      -0.0665      0.21003
    214       1.0267      0.00000
    215       1.0982      0.00000
```

The potential at each atom's core, in eV, is compared with that at the same site of the crystal. The atoms marked as inner give the shift between the two zeros, and the others show how far the face's influence reaches.

| Atom | Height (Å) | In the slab | In the crystal | Shift | Inner |
| --- | --- | --- | --- | --- | --- |
| O 17 | −5.35 | −126.405 | −120.317 | −6.087 |  |
| O 18 | −4.93 | −125.554 | −118.820 | −6.733 |  |
| O 19 | −4.70 | −124.733 | −118.391 | −6.342 |  |
| O 20 | −4.48 | −126.991 | −120.418 | −6.573 |  |
| O 21 | −4.45 | −126.738 | −120.276 | −6.462 |  |
| C 1 | −4.39 | −127.141 | −120.853 | −6.288 |  |
| Mn 41 | −4.36 | −100.230 | −93.672 | −6.558 |  |
| Mn 42 | −4.17 | −101.313 | −93.436 | −7.877 |  |
| Y 49 | −4.11 | −46.162 | −38.937 | −7.225 |  |
| Y 50 | −3.85 | −45.979 | −39.147 | −6.833 |  |
| C 2 | −3.59 | −127.772 | −121.097 | −6.675 |  |
| O 23 | −3.44 | −127.776 | −120.924 | −6.853 |  |
| O 22 | −3.23 | −126.695 | −120.627 | −6.068 |  |
| O 24 | −2.96 | −126.213 | −118.629 | −7.584 |  |
| O 25 | −2.94 | −125.306 | −118.529 | −6.777 |  |
| O 26 | −2.73 | −127.182 | −120.505 | −6.677 |  |
| N 9 | −2.42 | −128.513 | −121.874 | −6.640 |  |
| N 10 | −2.13 | −127.909 | −121.502 | −6.408 |  |
| Mn 43 | −1.77 | −100.113 | −93.280 | −6.834 | yes |
| Y 51 | −1.65 | −45.829 | −39.060 | −6.768 | yes |
| C 3 | −1.64 | −125.783 | −119.303 | −6.480 | yes |
| Mn 44 | −1.51 | −100.641 | −93.446 | −7.195 | yes |
| Y 52 | −1.49 | −45.613 | −39.209 | −6.404 | yes |
| C 4 | −1.07 | −125.026 | −118.855 | −6.170 | yes |
| N 11 | −0.89 | −128.300 | −121.888 | −6.411 | yes |
| O 27 | −0.74 | −125.714 | −118.995 | −6.718 | yes |
| O 28 | −0.71 | −124.986 | −118.653 | −6.333 | yes |
| N 12 | −0.05 | −127.606 | −121.508 | −6.098 | yes |
| O 29 | 0.05 | −126.213 | −120.317 | −5.895 | yes |
| O 30 | 0.49 | −124.577 | −118.820 | −5.757 | yes |
| O 31 | 0.80 | −123.929 | −118.391 | −5.538 | yes |
| Mn 45 | 0.98 | −99.148 | −93.672 | −5.476 | yes |
| Mn 46 | 0.99 | −98.876 | −93.436 | −5.440 | yes |
| O 32 | 1.03 | −125.249 | −120.418 | −4.831 | yes |
| C 5 | 1.26 | −126.433 | −120.853 | −5.580 | yes |
| Y 53 | 1.40 | −44.272 | −38.937 | −5.335 | yes |
| Y 54 | 1.51 | −44.322 | −39.147 | −5.175 | yes |
| O 33 | 1.76 | −125.709 | −120.276 | −5.433 | yes |
| C 6 | 1.95 | −125.711 | −121.097 | −4.614 | yes |
| O 34 | 2.01 | −126.052 | −120.627 | −5.425 |  |
| O 35 | 2.22 | −125.380 | −120.924 | −4.456 |  |
| O 36 | 2.49 | −123.518 | −118.629 | −4.888 |  |
| O 38 | 2.61 | −125.103 | −120.505 | −4.598 |  |
| O 37 | 2.65 | −123.483 | −118.529 | −4.954 |  |
| N 13 | 3.12 | −126.281 | −121.874 | −4.408 |  |
| N 14 | 3.43 | −125.845 | −121.502 | −4.343 |  |
| Mn 48 | 3.69 | −98.548 | −93.446 | −5.102 |  |
| C 7 | 3.75 | −123.398 | −119.303 | −4.095 |  |
| Mn 47 | 3.77 | −98.329 | −93.280 | −5.049 |  |
| Y 56 | 3.90 | −44.133 | −39.209 | −4.924 |  |
| Y 55 | 4.12 | −44.149 | −39.060 | −5.089 |  |
| C 8 | 4.17 | −122.946 | −118.855 | −4.091 |  |
| N 15 | 4.29 | −125.837 | −121.888 | −3.948 |  |
| O 40 | 4.63 | −122.905 | −118.653 | −4.252 |  |
| O 39 | 4.65 | −123.031 | −118.995 | −4.036 |  |
| N 16 | 4.76 | −125.413 | −121.508 | −3.905 |  |

The 21 inner atoms' mean shift is −5.928 eV, with a scatter of 0.257 about a slope that, if it went on, would drop 2.70 eV from the middle to a side.

No band edges are taken from this face, since its two sides differ, and its middle holds a field of about 0.5 V/Å, in a slab 11 Å thick. Its own highest filled level lies 3.27 and 5.26 eV under the vacuum below and above.

## Limits

The faces are clean and in vacuum. Water, adsorbates or another termination add dipoles, which would move these levels. Spin–orbit coupling is left out, and would move an edge that lies on a heavy element. An edge that lies in a shell with a U moves with that U, whose own error isn't in the bar, and multiplets are left out. (0 1 −1) gives no band edges, since its slab has no gap, so the face's own states set the potential inside it. (010) gives no band edges, since its two sides differ, and its middle holds a field of about 0.5 V/Å, in a slab 13 Å thick. (012) gives no band edges, since its two sides differ, and its middle holds a field of about 0.5 V/Å, in a slab 11 Å thick.
